# The search for the structures of Ca2Mn2Al6Fe5HgO20 (part 2 of 2)

The nominal charges in Ca2Mn2Al6Fe5HgO20 are Ca +2, Mn +3, Al +3, Fe +2, Hg +2 and O -2. A search relaxed 33743 starts, in cells of up to 36 atoms, and found 4287 distinct states, numbered from the lowest. These energies come from a learned interatomic potential, not from DFT, and are for static structures at zero pressure. They are in meV per atom above the lowest state. A structure is given by its space group, its conventional cell in Å and degrees, and one atom of each site, with its Wyckoff position and fractional coordinates. Wave vectors and meshes refer to the primitive cell that was calculated, which isn't always the one printed. An atom's neighbours are those within 1.2 times the distance of its nearest, with each distance scaled by the two atoms' covalent radii, and any within the sum of those radii.

## The low-lying structures

S16, with 36 atoms in the cell that was calculated:
P1; a 5.794, b 5.802, c 14.296, α 99.1, β 90.2, γ 119.6
Ca 0.389 0.795 0.796
Ca 0.917 0.773 0.029
Mn 0.982 0.900 0.451
Mn 0.292 0.528 0.372
Al 0.224 0.342 0.909
Al 0.757 0.963 0.244
Al 0.264 0.963 0.244
Al 0.637 0.220 0.412
Al 0.231 0.403 0.137
Al 0.758 0.459 0.241
Fe 0.015 0.471 0.586
Fe 0.750 0.456 0.807
Fe 0.516 0.476 0.590
Fe 0.517 0.975 0.585
Fe 0.047 0.037 0.707
Hg 0.576 0.088 0.004
O 0.071 0.086 0.178
O 0.577 0.096 0.178
O 0.683 0.846 0.672
O 0.213 0.374 0.672
O 0.808 0.115 0.500
O 0.583 0.599 0.169
O 0.469 0.317 0.325
O 0.137 0.040 0.831
O 0.703 0.350 0.671
O 0.369 0.120 0.500
O 0.155 0.252 0.018
O 0.903 0.316 0.326
O 0.052 0.508 0.879
O 0.562 0.575 0.893
O 0.333 0.601 0.514
O 0.470 0.882 0.326
O 0.941 0.823 0.308
O 0.073 0.599 0.169
O 0.204 0.840 0.657
O 0.803 0.554 0.501
Ca has 6 O at 2.32–2.78 Å; Mn has 4 O at 2.00–2.01 Å; Al has 4 or 6 O at 1.71–1.97 Å; Fe has 3 to 6 O at 1.84–2.07 Å; Hg has 1 O at 2.48 Å.
Volume 11.41 Å³/atom. Energy +3.4 meV/atom.
By those neighbours, the Ca polyhedra share corners with one another and form chains; no two Mn share an anion; the Al polyhedra share corners and edges with one another and form sheets; the Fe polyhedra share corners and edges with one another and form sheets; no two Hg share an anion. All the bonds between cations and anions together form a three-dimensional network.

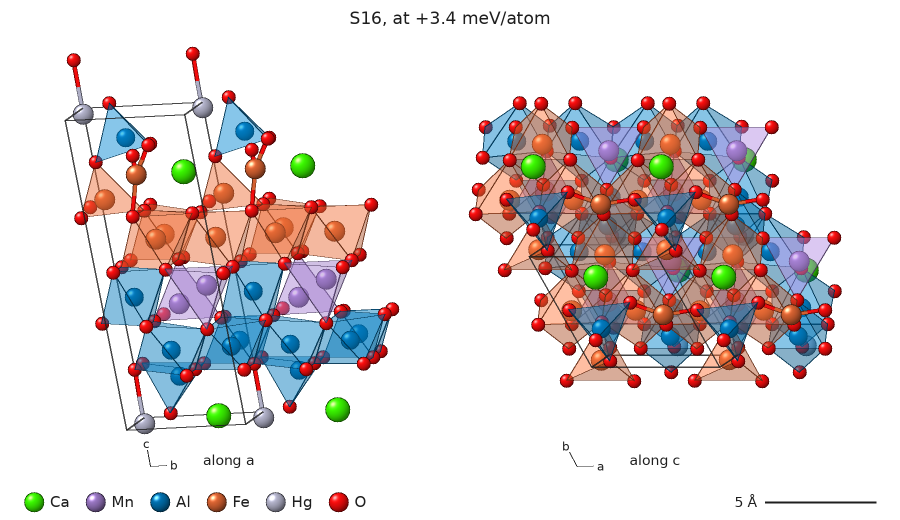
S16, at +3.4 meV/atom, seen along a (left) and along c (right), with its conventional cell outlined. Polyhedra are drawn round Mn, Al and Fe where four to nine neighbours enclose it, and the bonds of Ca are left out.

S17, with 36 atoms in the cell that was calculated:
P1; a 5.817, b 5.823, c 14.272, α 98.0, β 91.2, γ 119.8
Ca 0.605 0.621 0.209
Ca 0.110 0.645 0.969
Mn 0.017 0.510 0.544
Mn 0.707 0.882 0.625
Al 0.778 0.089 0.105
Al 0.980 0.945 0.415
Al 0.480 0.443 0.416
Al 0.357 0.195 0.584
Al 0.948 0.390 0.305
Al 0.245 0.440 0.754
Fe 0.247 0.946 0.760
Fe 0.247 0.963 0.199
Fe 0.742 0.442 0.757
Fe 0.778 0.002 0.874
Fe 0.481 0.943 0.412
Hg 0.434 0.336 0.001
O 0.945 0.802 0.846
O 0.425 0.316 0.825
O 0.301 0.559 0.335
O 0.795 0.580 0.350
O 0.184 0.864 0.496
O 0.950 0.320 0.824
O 0.522 0.529 0.671
O 0.864 0.375 0.187
O 0.289 0.077 0.336
O 0.623 0.304 0.497
O 0.412 0.787 0.836
O 0.095 0.099 0.670
O 0.844 0.194 0.996
O 0.437 0.850 0.115
O 0.669 0.805 0.481
O 0.529 0.088 0.667
O 0.067 0.577 0.686
O 0.942 0.914 0.130
O 0.801 0.063 0.337
O 0.189 0.294 0.491
Ca has 5 or 6 O at 2.30–2.63 Å; Mn has 4 O at 1.98–2.04 Å; Al has 4 or 6 O at 1.73–2.01 Å; Fe has 3 to 6 O at 1.85–2.07 Å; Hg has 2 O at 2.49–2.89 Å.
Volume 11.48 Å³/atom. Energy +3.4 meV/atom.

S18, with 36 atoms in the cell that was calculated:
P1; a 5.785, b 5.792, c 14.338, α 90.4, β 98.8, γ 119.4
Ca 0.392 0.395 0.795
Ca 0.356 0.917 0.022
Mn 0.485 0.978 0.450
Mn 0.115 0.291 0.374
Al 0.934 0.225 0.902
Al 0.045 0.756 0.235
Al 0.060 0.017 0.590
Al 0.984 0.226 0.130
Al 0.618 0.048 0.701
Al 0.545 0.755 0.239
Fe 0.053 0.757 0.805
Fe 0.546 0.261 0.239
Fe 0.560 0.517 0.587
Fe 0.812 0.645 0.412
Fe 0.062 0.515 0.592
Hg 0.683 0.586 0.999
O 0.169 0.056 0.158
O 0.685 0.583 0.173
O 0.438 0.697 0.674
O 0.416 0.191 0.657
O 0.152 0.819 0.510
O 0.668 0.054 0.169
O 0.458 0.478 0.323
O 0.645 0.134 0.820
O 0.941 0.715 0.668
O 0.704 0.362 0.504
O 0.182 0.577 0.164
O 0.906 0.913 0.318
O 0.836 0.166 0.011
O 0.168 0.564 0.888
O 0.183 0.319 0.519
O 0.919 0.475 0.321
O 0.403 0.929 0.307
O 0.116 0.059 0.880
O 0.943 0.195 0.668
O 0.714 0.826 0.511
Ca has 6 O at 2.33–2.79 Å; Mn has 4 O at 1.99–2.03 Å; Al has 4 or 6 O at 1.72–1.97 Å; Fe has 3 or 6 O at 1.90–2.06 Å; Hg has 2 O at 2.48–2.97 Å (uncounted ones from 3.02).
Volume 11.44 Å³/atom. Energy +3.4 meV/atom.

S19, with 36 atoms in the cell that was calculated:
P1; a 5.814, b 5.832, c 14.247, α 98.9, β 90.3, γ 119.5
Ca 0.380 0.816 0.787
Ca 0.910 0.782 0.016
Mn 0.970 0.910 0.448
Mn 0.283 0.535 0.368
Al 0.213 0.361 0.895
Al 0.002 0.482 0.581
Al 0.635 0.236 0.408
Al 0.219 0.403 0.123
Al 0.035 0.041 0.693
Al 0.749 0.465 0.233
Fe 0.746 0.966 0.236
Fe 0.742 0.475 0.798
Fe 0.254 0.966 0.236
Fe 0.503 0.485 0.584
Fe 0.504 0.983 0.578
Hg 0.574 0.111 0.993
O 0.062 0.091 0.163
O 0.571 0.111 0.166
O 0.685 0.862 0.666
O 0.179 0.363 0.659
O 0.808 0.140 0.499
O 0.054 0.589 0.157
O 0.471 0.337 0.321
O 0.127 0.073 0.812
O 0.702 0.364 0.661
O 0.360 0.132 0.494
O 0.567 0.589 0.157
O 0.898 0.334 0.322
O 0.047 0.540 0.873
O 0.552 0.593 0.882
O 0.308 0.607 0.512
O 0.466 0.894 0.328
O 0.926 0.815 0.305
O 0.146 0.259 0.003
O 0.175 0.839 0.648
O 0.801 0.564 0.499
Ca has 6 O at 2.32–2.81 Å; Mn has 4 O at 1.99–2.04 Å; Al has 4 or 6 O at 1.72–1.98 Å; Fe has 3 or 6 O at 1.90–2.07 Å; Hg has 1 O at 2.47 Å.
Volume 11.49 Å³/atom. Energy +3.7 meV/atom.

S20, with 36 atoms in the cell that was calculated:
P1; a 5.794, b 5.829, c 14.259, α 99.2, β 90.2, γ 119.5
Ca 0.619 0.621 0.207
Ca 0.082 0.637 0.972
Mn 0.023 0.515 0.547
Mn 0.707 0.884 0.628
Al 0.774 0.067 0.094
Al 0.992 0.946 0.416
Al 0.734 0.446 0.757
Al 0.362 0.197 0.587
Al 0.766 0.006 0.867
Al 0.239 0.447 0.757
Fe 0.240 0.953 0.762
Fe 0.251 0.957 0.196
Fe 0.491 0.445 0.415
Fe 0.492 0.942 0.412
Fe 0.958 0.381 0.298
Hg 0.421 0.322 0.000
O 0.913 0.801 0.837
O 0.428 0.328 0.825
O 0.325 0.573 0.328
O 0.813 0.593 0.347
O 0.193 0.864 0.497
O 0.923 0.317 0.823
O 0.528 0.532 0.674
O 0.853 0.363 0.174
O 0.291 0.061 0.334
O 0.634 0.298 0.501
O 0.415 0.801 0.837
O 0.095 0.104 0.671
O 0.845 0.164 0.986
O 0.437 0.835 0.110
O 0.686 0.822 0.485
O 0.536 0.102 0.672
O 0.050 0.574 0.691
O 0.949 0.903 0.123
O 0.805 0.045 0.335
O 0.187 0.290 0.495
Ca has 6 O at 2.31–2.78 Å; Mn has 4 O at 1.99–2.03 Å; Al has 4 or 6 O at 1.72–1.99 Å; Fe has 3 to 6 O at 1.84–2.08 Å; Hg has 2 O at 2.50–2.99 Å (uncounted ones from 3.01).
Volume 11.44 Å³/atom. Energy +3.7 meV/atom.

S21, with 36 atoms in the cell that was calculated:
P1; a 5.782, b 5.816, c 14.344, α 99.1, β 90.2, γ 119.7
Ca 0.935 0.363 0.784
Ca 0.440 0.340 0.013
Mn 0.510 0.463 0.439
Mn 0.822 0.097 0.364
Al 0.735 0.908 0.892
Al 0.045 0.038 0.581
Al 0.284 0.529 0.228
Al 0.756 0.972 0.119
Al 0.577 0.594 0.690
Al 0.786 0.528 0.227
Fe 0.283 0.025 0.223
Fe 0.280 0.034 0.794
Fe 0.046 0.537 0.576
Fe 0.161 0.784 0.401
Fe 0.545 0.034 0.578
Hg 0.100 0.660 0.988
O 0.109 0.177 0.148
O 0.096 0.650 0.161
O 0.619 0.613 0.811
O 0.225 0.399 0.656
O 0.329 0.129 0.499
O 0.598 0.657 0.162
O 0.987 0.434 0.308
O 0.584 0.100 0.869
O 0.226 0.919 0.657
O 0.340 0.676 0.494
O 0.608 0.177 0.147
O 0.980 0.877 0.310
O 0.675 0.814 0.001
O 0.735 0.407 0.652
O 0.868 0.158 0.508
O 0.439 0.879 0.311
O 0.473 0.404 0.296
O 0.078 0.135 0.877
O 0.746 0.919 0.657
O 0.891 0.691 0.499
Ca has 5 or 6 O at 2.33–2.67 Å; Mn has 4 O at 1.98–2.03 Å; Al has 4 or 6 O at 1.72–1.96 Å; Fe has 3 or 6 O at 1.89–2.06 Å; Hg has 2 O at 2.50–2.98 Å (uncounted ones from 3.00).
Volume 11.44 Å³/atom. Energy +3.8 meV/atom.

S22, with 36 atoms in the cell that was calculated:
P1; a 5.788, b 5.789, c 14.334, α 90.4, β 99.0, γ 119.5
Ca 0.371 0.387 0.795
Ca 0.333 0.899 0.020
Mn 0.474 0.971 0.450
Mn 0.099 0.280 0.374
Al 0.907 0.202 0.901
Al 0.024 0.741 0.235
Al 0.550 0.510 0.588
Al 0.962 0.210 0.129
Al 0.605 0.040 0.701
Al 0.524 0.741 0.238
Fe 0.048 0.011 0.589
Fe 0.028 0.740 0.804
Fe 0.524 0.246 0.237
Fe 0.789 0.629 0.412
Fe 0.050 0.508 0.591
Hg 0.662 0.568 0.000
O 0.147 0.040 0.157
O 0.665 0.570 0.171
O 0.610 0.094 0.820
O 0.430 0.210 0.657
O 0.684 0.356 0.508
O 0.645 0.038 0.168
O 0.438 0.462 0.321
O 0.137 0.542 0.886
O 0.138 0.802 0.506
O 0.911 0.690 0.668
O 0.160 0.561 0.164
O 0.885 0.899 0.318
O 0.812 0.149 0.010
O 0.191 0.333 0.518
O 0.937 0.202 0.674
O 0.896 0.459 0.321
O 0.382 0.914 0.306
O 0.095 0.043 0.880
O 0.435 0.689 0.667
O 0.681 0.797 0.510
Ca has 6 O at 2.34–2.81 Å; Mn has 4 O at 1.99–2.03 Å; Al has 4 or 6 O at 1.72–1.98 Å; Fe has 3 or 6 O at 1.90–2.06 Å; Hg has 1 O at 2.45 Å.
Volume 11.42 Å³/atom. Energy +4.1 meV/atom.

S23, with 36 atoms in the cell that was calculated:
P1; a 5.811, b 5.830, c 14.266, α 81.0, β 89.7, γ 60.1
Ca 0.913 0.668 0.020
Ca 0.476 0.635 0.783
Mn 0.985 0.527 0.447
Mn 0.296 0.900 0.367
Al 0.186 0.100 0.888
Al 0.522 0.459 0.576
Al 0.642 0.213 0.407
Al 0.521 0.960 0.577
Al 0.048 0.403 0.687
Al 0.762 0.461 0.238
Fe 0.760 0.967 0.231
Fe 0.024 0.957 0.580
Fe 0.776 0.977 0.794
Fe 0.265 0.464 0.235
Fe 0.233 0.024 0.118
Hg 0.578 0.350 0.990
O 0.066 0.823 0.146
O 0.586 0.338 0.166
O 0.985 0.386 0.805
O 0.231 0.573 0.657
O 0.803 0.880 0.496
O 0.062 0.343 0.167
O 0.479 0.549 0.321
O 0.529 0.919 0.866
O 0.700 0.091 0.656
O 0.377 0.311 0.500
O 0.598 0.810 0.155
O 0.910 0.117 0.321
O 0.157 0.213 0.995
O 0.703 0.595 0.642
O 0.347 0.821 0.511
O 0.473 0.109 0.325
O 0.936 0.597 0.306
O 0.081 0.864 0.878
O 0.228 0.076 0.656
O 0.803 0.319 0.496
Ca has 6 O at 2.32–2.78 Å; Mn has 4 O at 1.98–2.05 Å; Al has 4 or 6 O at 1.73–2.00 Å; Fe has 3 to 6 O at 1.84–2.07 Å; Hg has 2 O at 2.50–2.93 Å.
Volume 11.46 Å³/atom. Energy +4.2 meV/atom.

S24, with 36 atoms in the cell that was calculated:
P1; a 5.735, b 5.766, c 14.543, α 78.7, β 80.9, γ 60.4
Ca 0.111 0.587 0.768
Ca 0.574 0.135 0.030
Mn 0.481 0.012 0.439
Mn 0.159 0.712 0.363
Al 0.954 0.970 0.568
Al 0.955 0.461 0.571
Al 0.827 0.360 0.401
Al 0.462 0.462 0.567
Al 0.431 0.922 0.678
Al 0.183 0.260 0.231
Fe 0.262 0.952 0.911
Fe 0.688 0.261 0.230
Fe 0.685 0.762 0.231
Fe 0.924 0.531 0.015
Fe 0.224 0.793 0.102
Hg 0.732 0.229 0.809
O 0.863 0.963 0.156
O 0.883 0.453 0.154
O 0.157 0.318 0.918
O 0.785 0.767 0.646
O 0.660 0.181 0.490
O 0.357 0.975 0.158
O 0.995 0.532 0.312
O 0.360 0.824 0.796
O 0.776 0.273 0.635
O 0.665 0.617 0.488
O 0.372 0.430 0.151
O 0.990 0.105 0.315
O 0.533 0.767 0.996
O 0.272 0.280 0.647
O 0.133 0.652 0.506
O 0.546 0.538 0.318
O 0.489 0.076 0.300
O 0.037 0.831 0.989
O 0.275 0.770 0.634
O 0.096 0.185 0.489
Ca has 5 or 6 O at 2.32–2.75 Å; Mn has 4 O at 1.99–2.04 Å; Al has 4 or 6 O at 1.75–2.00 Å; Fe has 4 to 6 O at 1.84–2.12 Å; Hg has 1 O at 2.48 Å.
Volume 11.36 Å³/atom. Energy +4.3 meV/atom.

S25, with 36 atoms in the cell that was calculated:
P1; a 5.814, b 5.836, c 14.258, α 99.0, β 90.2, γ 119.6
Ca 0.632 0.640 0.218
Ca 0.112 0.671 0.992
Mn 0.045 0.536 0.558
Mn 0.737 0.917 0.637
Al 0.816 0.098 0.110
Al 0.275 0.992 0.771
Al 0.507 0.459 0.426
Al 0.390 0.222 0.597
Al 0.805 0.053 0.881
Al 0.978 0.403 0.312
Fe 0.008 0.962 0.425
Fe 0.280 0.982 0.208
Fe 0.770 0.491 0.769
Fe 0.509 0.959 0.422
Fe 0.278 0.491 0.769
Hg 0.450 0.345 0.012
O 0.970 0.869 0.847
O 0.451 0.345 0.839
O 0.922 0.394 0.192
O 0.811 0.579 0.356
O 0.654 0.321 0.507
O 0.963 0.367 0.843
O 0.559 0.562 0.677
O 0.476 0.871 0.125
O 0.222 0.885 0.510
O 0.329 0.100 0.344
O 0.457 0.869 0.847
O 0.124 0.122 0.683
O 0.877 0.195 0.001
O 0.684 0.817 0.493
O 0.818 0.074 0.339
O 0.555 0.121 0.683
O 0.098 0.640 0.700
O 0.974 0.911 0.132
O 0.327 0.573 0.346
O 0.225 0.325 0.506
Ca has 6 O at 2.35–2.86 Å; Mn has 4 O at 1.99–2.04 Å; Al has 4 or 6 O at 1.72–1.98 Å; Fe has 3 or 6 O at 1.90–2.07 Å; Hg has 1 O at 2.47 Å.
Volume 11.49 Å³/atom. Energy +4.4 meV/atom.

S26, with 36 atoms in the cell that was calculated:
P1; a 5.781, b 5.785, c 14.404, α 98.0, β 91.2, γ 119.7
Ca 0.629 0.642 0.215
Ca 0.143 0.670 0.977
Mn 0.047 0.530 0.551
Mn 0.736 0.899 0.628
Al 0.811 0.113 0.113
Al 0.005 0.964 0.419
Al 0.507 0.465 0.420
Al 0.508 0.963 0.417
Al 0.973 0.413 0.313
Al 0.276 0.464 0.763
Fe 0.276 0.967 0.770
Fe 0.278 0.980 0.207
Fe 0.775 0.467 0.766
Fe 0.390 0.212 0.591
Fe 0.810 0.026 0.883
Hg 0.468 0.360 0.009
O 0.978 0.825 0.856
O 0.456 0.338 0.833
O 0.897 0.399 0.195
O 0.816 0.603 0.354
O 0.658 0.315 0.494
O 0.983 0.347 0.834
O 0.559 0.562 0.683
O 0.468 0.872 0.122
O 0.215 0.871 0.493
O 0.322 0.091 0.344
O 0.442 0.809 0.846
O 0.117 0.116 0.682
O 0.878 0.216 0.004
O 0.689 0.832 0.484
O 0.814 0.081 0.344
O 0.566 0.105 0.679
O 0.096 0.597 0.693
O 0.975 0.937 0.140
O 0.330 0.594 0.343
O 0.212 0.315 0.492
Ca has 5 or 6 O at 2.31–2.64 Å; Mn has 4 O at 1.97–2.03 Å; Al has 4 or 6 O at 1.73–2.00 Å; Fe has 3 to 6 O at 1.85–2.06 Å; Hg has 2 O at 2.52–2.87 Å.
Volume 11.45 Å³/atom. Energy +4.4 meV/atom.

S27, with 36 atoms in the cell that was calculated:
P1; a 5.775, b 5.795, c 14.367, α 98.8, β 90.1, γ 119.8
Ca 0.926 0.365 0.786
Ca 0.447 0.324 0.017
Mn 0.521 0.470 0.448
Mn 0.837 0.100 0.371
Al 0.737 0.894 0.888
Al 0.052 0.040 0.583
Al 0.053 0.538 0.580
Al 0.554 0.038 0.581
Al 0.582 0.591 0.686
Al 0.804 0.532 0.235
Fe 0.303 0.031 0.229
Fe 0.276 0.025 0.793
Fe 0.301 0.531 0.233
Fe 0.176 0.788 0.408
Fe 0.772 0.970 0.117
Hg 0.098 0.645 0.992
O 0.141 0.172 0.144
O 0.107 0.658 0.165
O 0.649 0.607 0.805
O 0.226 0.409 0.657
O 0.350 0.686 0.507
O 0.623 0.648 0.164
O 0.994 0.437 0.316
O 0.578 0.079 0.866
O 0.347 0.130 0.506
O 0.237 0.913 0.656
O 0.620 0.186 0.153
O 0.997 0.882 0.316
O 0.652 0.782 0.995
O 0.873 0.170 0.515
O 0.742 0.923 0.656
O 0.458 0.893 0.321
O 0.497 0.401 0.306
O 0.081 0.132 0.878
O 0.741 0.400 0.647
O 0.905 0.688 0.506
Ca has 6 O at 2.32–2.73 Å; Mn has 4 O at 1.97–2.04 Å; Al has 4 or 6 O at 1.73–2.01 Å; Fe has 3 to 6 O at 1.85–2.06 Å; Hg has 2 O at 2.48–2.88 Å.
Volume 11.41 Å³/atom. Energy +4.7 meV/atom.

S28, with 36 atoms in the cell that was calculated:
P1; a 5.792, b 5.832, c 14.274, α 98.7, β 90.6, γ 119.5
Ca 0.638 0.641 0.215
Ca 0.124 0.667 0.977
Mn 0.045 0.531 0.554
Mn 0.735 0.904 0.635
Al 0.817 0.105 0.109
Al 0.766 0.466 0.763
Al 0.508 0.458 0.422
Al 0.394 0.222 0.594
Al 0.977 0.403 0.309
Al 0.269 0.465 0.763
Fe 0.271 0.972 0.768
Fe 0.009 0.962 0.422
Fe 0.283 0.982 0.204
Fe 0.799 0.026 0.877
Fe 0.509 0.958 0.419
Hg 0.462 0.353 0.008
O 0.954 0.812 0.846
O 0.459 0.345 0.831
O 0.909 0.395 0.191
O 0.813 0.581 0.355
O 0.655 0.321 0.504
O 0.962 0.349 0.830
O 0.561 0.555 0.683
O 0.476 0.870 0.119
O 0.224 0.885 0.508
O 0.329 0.098 0.341
O 0.431 0.812 0.845
O 0.124 0.127 0.678
O 0.891 0.212 0.001
O 0.684 0.815 0.490
O 0.818 0.075 0.338
O 0.570 0.126 0.679
O 0.081 0.597 0.696
O 0.977 0.924 0.133
O 0.327 0.573 0.343
O 0.229 0.325 0.503
Ca has 6 O at 2.33–2.86 Å; Mn has 4 O at 2.00–2.03 Å; Al has 4 or 6 O at 1.73–1.98 Å; Fe has 3 to 6 O at 1.84–2.07 Å; Hg has 3 O at 2.52–2.99 Å.
Volume 11.47 Å³/atom. Energy +4.7 meV/atom.

S29, with 36 atoms in the cell that was calculated:
P1; a 5.804, b 5.830, c 14.281, α 97.8, β 91.4, γ 119.6
Ca 0.604 0.625 0.206
Ca 0.119 0.641 0.965
Mn 0.022 0.516 0.542
Mn 0.713 0.881 0.622
Al 0.778 0.092 0.103
Al 0.985 0.955 0.413
Al 0.363 0.190 0.582
Al 0.486 0.954 0.410
Al 0.950 0.403 0.303
Al 0.252 0.437 0.751
Fe 0.253 0.943 0.758
Fe 0.251 0.963 0.197
Fe 0.749 0.440 0.754
Fe 0.484 0.454 0.414
Fe 0.785 0.000 0.872
Hg 0.442 0.338 0.998
O 0.952 0.799 0.844
O 0.432 0.313 0.823
O 0.304 0.594 0.332
O 0.809 0.604 0.345
O 0.197 0.867 0.490
O 0.957 0.317 0.821
O 0.528 0.526 0.668
O 0.856 0.375 0.184
O 0.294 0.071 0.335
O 0.629 0.292 0.495
O 0.419 0.783 0.834
O 0.100 0.094 0.668
O 0.848 0.193 0.993
O 0.437 0.851 0.111
O 0.673 0.832 0.478
O 0.534 0.085 0.666
O 0.073 0.575 0.684
O 0.945 0.925 0.133
O 0.797 0.081 0.339
O 0.186 0.291 0.493
Ca has 5 O at 2.29–2.53 Å; Mn has 4 O at 1.98–2.04 Å; Al has 4 or 6 O at 1.73–2.00 Å; Fe has 3 to 6 O at 1.85–2.07 Å; Hg has 2 O at 2.48–2.87 Å.
Volume 11.50 Å³/atom. Energy +4.7 meV/atom.

S30, with 36 atoms in the cell that was calculated:
P1; a 5.733, b 5.786, c 14.517, α 78.6, β 88.0, γ 60.5
Ca 0.885 0.645 0.771
Ca 0.423 0.832 0.033
Mn 0.518 0.553 0.440
Mn 0.838 0.929 0.361
Al 0.308 0.511 0.232
Al 0.045 0.466 0.570
Al 0.177 0.247 0.401
Al 0.539 0.973 0.569
Al 0.568 0.398 0.683
Al 0.813 0.509 0.233
Fe 0.740 0.136 0.914
Fe 0.311 0.007 0.232
Fe 0.046 0.969 0.573
Fe 0.079 0.455 0.018
Fe 0.774 0.102 0.106
Hg 0.267 0.964 0.813
O 0.140 0.866 0.160
O 0.121 0.397 0.158
O 0.846 0.764 0.921
O 0.215 0.574 0.653
O 0.343 0.333 0.492
O 0.640 0.864 0.159
O 0.004 0.160 0.314
O 0.647 0.378 0.801
O 0.230 0.100 0.639
O 0.345 0.903 0.485
O 0.615 0.417 0.157
O 0.017 0.584 0.312
O 0.468 0.233 0.999
O 0.717 0.072 0.653
O 0.861 0.838 0.505
O 0.451 0.162 0.314
O 0.499 0.622 0.300
O 0.960 0.182 0.995
O 0.720 0.596 0.635
O 0.904 0.341 0.487
Ca has 5 or 6 O at 2.33–2.78 Å; Mn has 4 O at 1.99–2.04 Å; Al has 4 or 6 O at 1.75–1.95 Å; Fe has 4 to 6 O at 1.84–2.12 Å; Hg has 1 O at 2.48 Å.
Volume 11.38 Å³/atom. Energy +4.7 meV/atom.

S31, with 36 atoms in the cell that was calculated:
P1; a 5.811, b 5.825, c 14.289, α 91.6, β 97.7, γ 119.7
Ca 0.338 0.869 0.024
Ca 0.354 0.398 0.782
Mn 0.471 0.977 0.447
Mn 0.100 0.280 0.367
Al 0.882 0.212 0.886
Al 0.536 0.518 0.575
Al 0.786 0.626 0.407
Al 0.036 0.518 0.578
Al 0.587 0.055 0.686
Al 0.543 0.739 0.239
Fe 0.036 0.737 0.231
Fe 0.033 0.019 0.576
Fe 0.015 0.745 0.792
Fe 0.540 0.242 0.234
Fe 0.981 0.205 0.117
Hg 0.638 0.547 0.991
O 0.180 0.037 0.145
O 0.667 0.559 0.166
O 0.786 0.145 0.996
O 0.412 0.220 0.644
O 0.117 0.792 0.496
O 0.664 0.032 0.168
O 0.452 0.461 0.320
O 0.591 0.122 0.805
O 0.903 0.694 0.653
O 0.687 0.370 0.497
O 0.197 0.571 0.155
O 0.885 0.891 0.322
O 0.121 0.554 0.878
O 0.408 0.702 0.652
O 0.175 0.347 0.511
O 0.893 0.455 0.323
O 0.406 0.919 0.305
O 0.052 0.051 0.853
O 0.915 0.224 0.654
O 0.674 0.793 0.496
Ca has 5 or 6 O at 2.29–2.63 Å; Mn has 4 O at 1.98–2.04 Å; Al has 4 or 6 O at 1.73–1.99 Å; Fe has 3 to 6 O at 1.85–2.07 Å; Hg has 2 O at 2.49–2.86 Å.
Volume 11.50 Å³/atom. Energy +4.9 meV/atom.

S32, with 36 atoms in the cell that was calculated:
P1; a 5.817, b 5.819, c 14.274, α 98.6, β 90.6, γ 119.7
Ca 0.919 0.356 0.782
Ca 0.429 0.328 0.019
Mn 0.508 0.468 0.446
Mn 0.819 0.096 0.365
Al 0.728 0.888 0.886
Al 0.043 0.036 0.578
Al 0.044 0.536 0.574
Al 0.155 0.783 0.406
Al 0.576 0.589 0.685
Al 0.789 0.535 0.236
Fe 0.285 0.029 0.230
Fe 0.266 0.018 0.791
Fe 0.284 0.533 0.234
Fe 0.755 0.973 0.117
Fe 0.544 0.033 0.575
Hg 0.083 0.641 0.989
O 0.122 0.174 0.145
O 0.088 0.659 0.165
O 0.635 0.597 0.805
O 0.224 0.409 0.651
O 0.319 0.116 0.495
O 0.605 0.654 0.166
O 0.982 0.447 0.319
O 0.572 0.070 0.860
O 0.218 0.905 0.653
O 0.320 0.672 0.494
O 0.603 0.187 0.153
O 0.985 0.878 0.319
O 0.645 0.782 0.994
O 0.744 0.413 0.643
O 0.874 0.173 0.510
O 0.430 0.889 0.325
O 0.481 0.400 0.304
O 0.071 0.123 0.877
O 0.746 0.918 0.654
O 0.899 0.687 0.498
Ca has 5 or 6 O at 2.32–2.64 Å; Mn has 4 O at 1.99–2.03 Å; Al has 4 or 6 O at 1.73–2.00 Å; Fe has 3 to 6 O at 1.84–2.07 Å; Hg has 2 O at 2.49–2.95 Å (uncounted ones from 3.03).
Volume 11.47 Å³/atom. Energy +5.1 meV/atom.

S632, with 36 atoms in the cell that was calculated:
P1; a 5.943, b 8.407, c 9.778, α 112.9, β 107.7, γ 90.1
Ca 0.064 0.281 0.057
Ca 0.071 0.908 0.665
Mn 0.253 0.447 0.492
Mn 0.741 0.427 0.471
Al 0.617 0.293 0.695
Al 0.310 0.952 0.079
Al 0.402 0.644 0.283
Al 0.108 0.302 0.692
Al 0.811 0.963 0.095
Al 0.907 0.662 0.295
Fe 0.231 0.048 0.423
Fe 0.982 0.572 0.942
Fe 0.716 0.043 0.423
Fe 0.485 0.188 0.914
Fe 0.491 0.566 0.951
Hg 0.596 0.786 0.706
O 0.852 0.135 0.659
O 0.501 0.226 0.478
O 0.226 0.381 0.912
O 0.375 0.455 0.716
O 0.253 0.726 0.978
O 0.421 0.477 0.350
O 0.455 0.872 0.394
O 0.246 0.047 0.942
O 0.122 0.022 0.197
O 0.090 0.593 0.175
O 0.336 0.135 0.668
O 0.002 0.238 0.471
O 0.721 0.379 0.910
O 0.869 0.457 0.711
O 0.756 0.736 0.984
O 0.978 0.597 0.453
O 0.967 0.890 0.401
O 0.756 0.088 0.988
O 0.610 0.010 0.201
O 0.607 0.604 0.180
Ca has 5 O at 2.20–2.56 Å; Mn has 5 O at 2.03–2.36 Å; Al has 4 or 6 O at 1.72–2.02 Å; Fe has 5 or 6 O at 1.90–2.24 Å; Hg has 6 O at 2.79–3.28 Å.
Volume 11.80 Å³/atom. Energy +41.7 meV/atom.
By those neighbours, the Ca polyhedra share corners with one another and form isolated groups; the Mn polyhedra share edges with one another and form chains; the Al polyhedra share corners and edges with one another and form chains; the Fe polyhedra share corners and edges with one another and form chains; no two Hg share an anion. All the bonds between cations and anions together form a three-dimensional network.

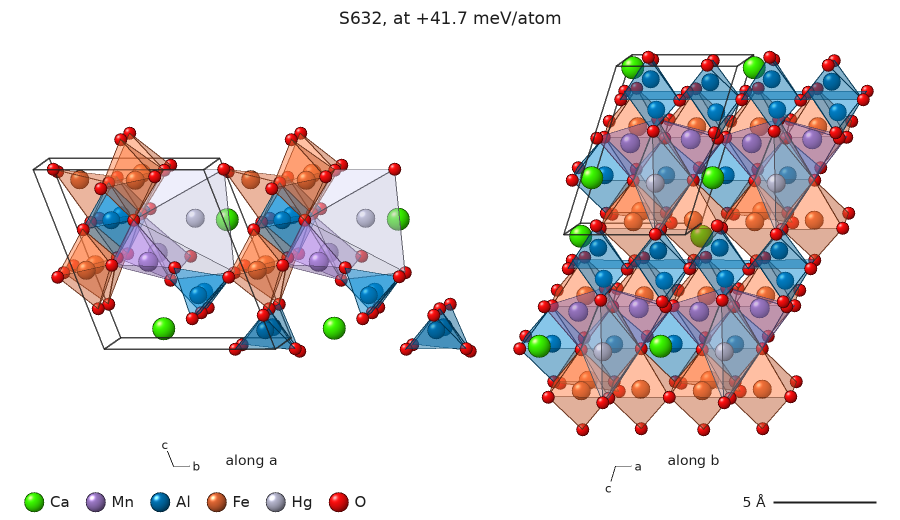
S632, at +41.7 meV/atom, seen along a (left) and along b (right), with its conventional cell outlined. Polyhedra are drawn round Mn, Al, Fe and Hg, and the bonds of Ca are left out.

S707, with 36 atoms in the cell that was calculated:
P1; a 5.960, b 8.383, c 9.706, α 112.4, β 107.4, γ 90.9
Ca 0.969 0.283 0.372
Ca 0.951 0.903 0.976
Mn 0.383 0.194 0.224
Mn 0.132 0.447 0.797
Al 0.214 0.952 0.392
Al 0.796 0.663 0.602
Al 0.621 0.043 0.728
Al 0.002 0.298 0.996
Al 0.713 0.962 0.405
Al 0.300 0.651 0.594
Fe 0.132 0.045 0.731
Fe 0.387 0.568 0.257
Fe 0.621 0.425 0.774
Fe 0.517 0.288 0.000
Fe 0.880 0.572 0.248
Hg 0.468 0.785 0.014
O 0.750 0.124 0.954
O 0.411 0.216 0.769
O 0.627 0.389 0.229
O 0.780 0.460 0.015
O 0.655 0.735 0.289
O 0.853 0.591 0.758
O 0.368 0.879 0.703
O 0.141 0.046 0.254
O 0.023 0.017 0.506
O 0.498 0.599 0.485
O 0.222 0.126 0.973
O 0.896 0.230 0.774
O 0.118 0.380 0.218
O 0.264 0.454 0.020
O 0.155 0.726 0.287
O 0.314 0.481 0.661
O 0.851 0.891 0.707
O 0.659 0.090 0.301
O 0.516 0.003 0.515
O 0.989 0.599 0.489
Ca has 5 O at 2.18–2.58 Å; Mn has 4 or 5 O at 1.96–2.24 Å; Al has 4 or 6 O at 1.71–2.07 Å; Fe has 5 or 6 O at 1.92–2.33 Å; Hg has 5 O at 2.76–3.29 Å (uncounted ones from 3.32).
Volume 11.76 Å³/atom. Energy +47.4 meV/atom.
By those neighbours, the Ca polyhedra share corners with one another and form isolated groups; no two Mn share an anion; the Al polyhedra share corners and edges with one another and form chains; the Fe polyhedra share corners and edges with one another and form chains; no two Hg share an anion. All the bonds between cations and anions together form a three-dimensional network.

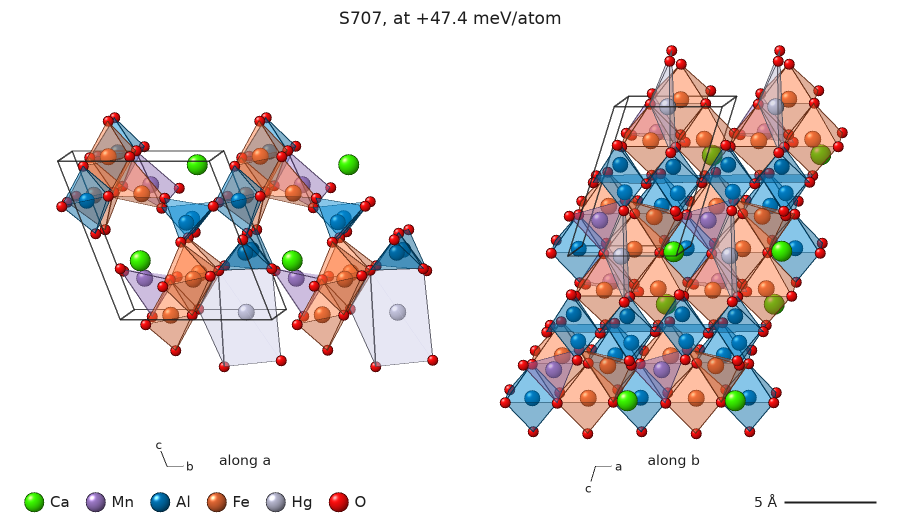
S707, at +47.4 meV/atom, seen along a (left) and along b (right), with its conventional cell outlined. Polyhedra are drawn round Mn, Al, Fe and Hg, and the bonds of Ca are left out.

S729, with 36 atoms in the cell that was calculated:
Cm; a 17.640, b 5.944, c 8.898, α 90.0, β 113.0, γ 90.0
Ca 2a 0.320 0.000 0.855
Ca 2a 0.483 0.000 0.199
Mn 2a 0.232 0.000 0.425
Mn 2a 0.289 0.500 0.569
Al 4b 0.342 0.246 0.287
Al 4b 0.021 0.250 0.905
Al 4b 0.154 0.253 0.678
Fe 2a 0.201 0.000 0.047
Fe 2a 0.475 0.500 0.542
Fe 2a 0.203 0.500 0.053
Fe 2a 0.472 0.000 0.545
Fe 2a 0.397 0.500 0.023
Hg 2a 0.063 0.000 0.295
O 2a 0.329 0.500 0.141
O 4b 0.227 0.243 0.213
O 4b 0.458 0.754 0.374
O 2a 0.349 0.000 0.433
O 4b 0.482 0.751 0.693
O 4b 0.240 0.229 0.621
O 4b 0.199 0.249 0.893
O 4b 0.436 0.763 0.965
O 2a 0.077 0.000 0.970
O 2a 0.098 0.000 0.615
O 2a 0.336 0.000 0.136
O 2a 0.353 0.500 0.433
O 2a 0.077 0.500 0.990
O 2a 0.099 0.500 0.599
Ca has 5 or 7 O at 2.30–2.72 Å; Mn has 3 or 5 O at 1.94–2.35 Å; Al has 4 or 6 O at 1.74–1.96 Å; Fe has 3 or 6 O at 1.87–2.19 Å; Hg has 4 O at 2.67–3.00 Å.
Volume 11.93 Å³/atom. Energy +48.8 meV/atom.
By those neighbours, the Ca polyhedra share faces with one another and form isolated groups; the Mn polyhedra share corners with one another and form chains; the Al polyhedra share corners and edges with one another and form chains; the Fe polyhedra share corners and edges with one another and form chains; no two Hg share an anion. All the bonds between cations and anions together form a three-dimensional network.

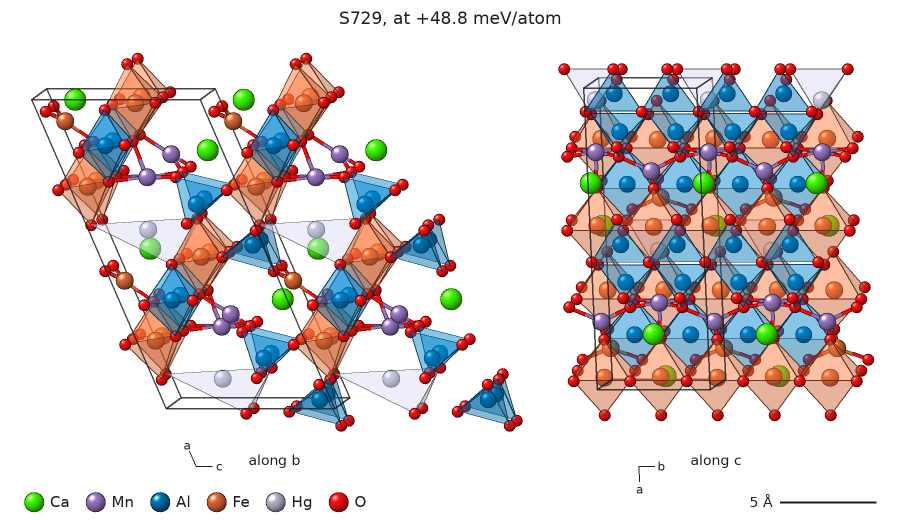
S729, at +48.8 meV/atom, seen along b (left) and along c (right), with its conventional cell outlined. Polyhedra are drawn round Al, Fe and Hg where four to nine neighbours enclose it, and the bonds of Ca are left out.

S730, with 36 atoms in the cell that was calculated:
P1; a 5.915, b 8.802, c 9.263, α 111.7, β 108.2, γ 90.3
Ca 0.680 0.733 0.032
Ca 0.788 0.181 0.242
Mn 0.059 0.455 0.791
Mn 0.193 0.982 0.049
Al 0.915 0.313 0.002
Al 0.598 0.919 0.363
Al 0.730 0.685 0.630
Al 0.802 0.552 0.274
Al 0.420 0.313 0.001
Al 0.101 0.919 0.363
Fe 0.538 0.053 0.732
Fe 0.298 0.561 0.263
Fe 0.542 0.411 0.756
Fe 0.027 0.068 0.720
Fe 0.229 0.688 0.633
Hg 0.374 0.298 0.426
O 0.152 0.164 0.971
O 0.801 0.240 0.765
O 0.545 0.393 0.229
O 0.678 0.464 0.017
O 0.581 0.704 0.278
O 0.782 0.596 0.779
O 0.787 0.903 0.717
O 0.516 0.962 0.184
O 0.408 0.979 0.480
O 0.427 0.629 0.506
O 0.654 0.163 0.974
O 0.303 0.247 0.765
O 0.016 0.395 0.231
O 0.177 0.459 0.021
O 0.036 0.704 0.284
O 0.324 0.610 0.800
O 0.268 0.917 0.720
O 0.000 0.959 0.182
O 0.904 0.011 0.473
O 0.906 0.602 0.505
Ca has 5 or 7 O at 2.29–2.70 Å; Mn has 3 or 5 O at 1.97–2.33 Å; Al has 4 or 6 O at 1.75–2.08 Å; Fe has 4 to 6 O at 1.85–2.21 Å; Hg has 4 O at 2.68–3.03 Å.
Volume 11.71 Å³/atom. Energy +48.8 meV/atom.
By those neighbours, the Ca polyhedra share edges with one another and form isolated groups; no two Mn share an anion; the Al polyhedra share corners and edges with one another and form chains; the Fe polyhedra share corners and edges with one another and form sheets; no two Hg share an anion. All the bonds between cations and anions together form a three-dimensional network.

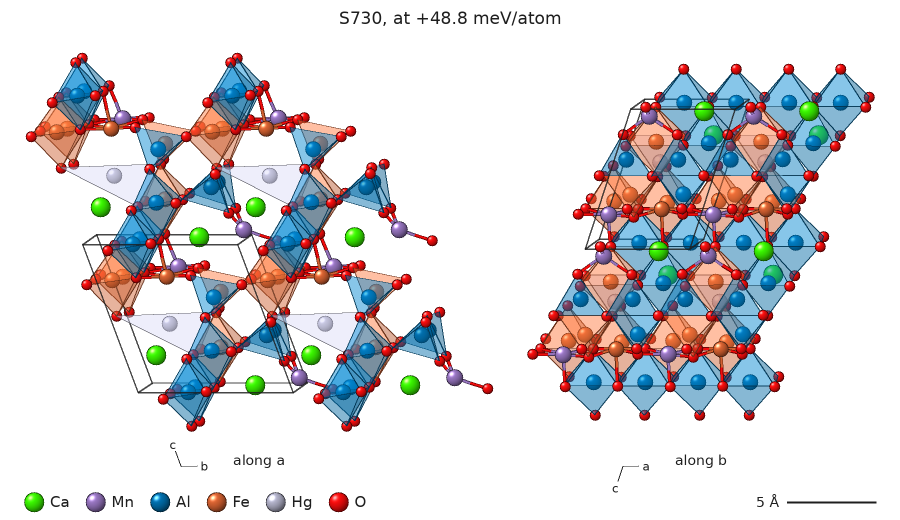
S730, at +48.8 meV/atom, seen along a (left) and along b (right), with its conventional cell outlined. Polyhedra are drawn round Al, Fe and Hg where four to nine neighbours enclose it, and the bonds of Ca are left out.

The lowest state's formation energy from the elements is -2.550 eV per atom. It lies at +69.7 meV/atom against the lowest mixture of the competing phases that were tried. At 0 K in this potential, Ca2Mn2Al6Fe5HgO20 is unstable against decomposition into Fe3O4, MnAl2O4, MnFe2O4, CaAl2O4 and Hg. In this potential, at 100, 200, 300 and 450 K Ca2Mn2Al6Fe5HgO20 is unstable, and would split into CaAl2O4, Fe3O4, Hg, MnAl2O4 and MnFe2O4; at 600, 750 and 900 K it is unstable, and would split into CaAl2O4, Fe3O4, MnAl2O4, MnFe2O4 and Hg gas.
